# The electronic properties of each polymorph of Er3Al4O4F13

The nominal charges in Er3Al4O4F13 are Er +3, Al +3, O -2 and F -1. A search with a learned interatomic potential found its low states, of which a few were chosen to stand for the rest. The states were relaxed in DFT (VASP 6.6.1, r²SCAN+rVV10, PAW, a cutoff of 600 eV, no spin-orbit coupling and no U), keeping their symmetry. They were picked by the potential's energies, as the lowest states of the close polymorphs and of some unlike ones, with samples of the orderings, so some low states are left out. The relaxations used a coarser k-mesh than the final energies and bands. The 4f electrons of Er were held in the core. A structure is given by its space group, its conventional cell in Å and degrees, and one atom of each site, with its Wyckoff position and fractional coordinates. Wave vectors and meshes refer to the primitive cell that was calculated, which isn't always the one printed. An atom's neighbours are those within 1.2 times the distance of its nearest, with each distance scaled by the two atoms' covalent radii, and any within the sum of those radii.

The states, with their space group (at a looser tolerance than in the listed structures), their energy in meV per atom above the lowest in DFT and in the learned potential, their volume in Å³/atom, and their r²SCAN+rVV10 gap in eV:
S1 (an ordered state), P1: 0.0, 0.0, 11.11, 6.29
S3 (an ordered state), P1: +0.2, +1.2, 11.00, 6.17
F2-1 (one ordering of polymorph F2), P1: +5.2, +4.1, 11.37, 6.29
S2 (an ordered state), P1: +11.6, +0.9, 12.12, 6.14
F2-7 (an ordering of polymorph F2), P1: +13.9, +12.5, 11.37, 6.23
S19 (an ordered state), P1: +15.2, +10.2, 12.42, 6.48
S10 (an ordered state), P1: +16.3, +5.6, 12.26, 5.96
F3-1 (one ordering of polymorph F3), P1: +17.4, +8.8, 11.95, 6.11
S20 (an ordered state), P1: +20.9, +10.5, 12.26, 5.88
F3-4 (an ordering of polymorph F3), P1: +22.2, +9.9, 12.24, 5.82
S26 (an ordered state), P1: +23.9, +11.1, 12.94, 6.23
F3-11 (an ordering of polymorph F3), P1: +27.1, +13.9, 12.39, 5.95
S48 (an ordered state), P1: +29.0, +13.9, 12.73, 5.84
F3-38 (an ordering of polymorph F3), P1: +29.5, +19.8, 12.11, 5.80
S265 (an ordered state), Cmc21: +32.4, +23.5, 12.32, 6.21
S80 (an ordered state), P1: +32.4, +16.6, 12.56, 5.81
F1-SQS (a special quasirandom structure of polymorph S2), P1: +128.3, +112.4, 12.70, 4.42

The polymorphs in DFT, with the static energy of the lowest state calculated for each, in meV per atom above the lowest of all and then against the competing mixture:
S1: 0.0, +105.1
S3: +0.2, +105.3
F2: +5.2, +110.4
S2: +11.6, +116.7
S19: +15.2, +120.4
S10: +16.3, +121.5
F3: +17.4, +122.5
S20: +20.9, +126.0
S26: +23.9, +129.1
S48: +29.0, +134.1
S265: +32.4, +137.5
S80: +32.4, +137.6
With the potential's free energies shifted by DFT, the lowest polymorph with DFT and its free energy above the products in meV per atom are S1 at +103.5 at 100 K, S1 at +100.4 at 300 K, S1 at +97.9 at 450 K, S1 at +95.4 at 600 K and S1 at +90.5 at 900 K.

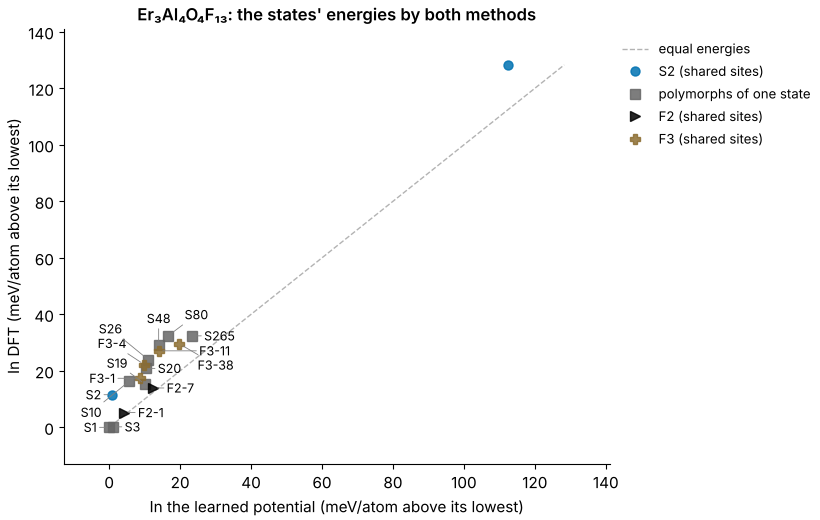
The static energies of the 17 states relaxed in r²SCAN+rVV10 against the learned potential's, by polymorph. Both put S1 lowest. After a common shift the two differ by 5.4 meV/atom, as a root mean square.

## Each polymorph's properties

Each polymorph has its own properties, averaged over its own orderings and no others. An ordering's share is the potential's, for all the orderings that it stands for, times the Boltzmann factor of what DFT changes in the energy of its cell. Where one ordering's DFT energy is rough, its polymorph keeps the potential's shares, and DFT moves no weight. An error of 1 meV per atom in a large cell is several kT, so DFT's shares can fall on one ordering by chance, and the average under the potential's own shares follows in brackets. The spread is that over the orderings. The polymorphs' properties are for static structures, with no thermal expansion and no shift of the gap by vibrations.

Polymorph S1, which is taken as one ordered structure:
volume: 11.11 Å³/atom
r²SCAN+rVV10 gap: 6.292 eV
r²SCAN+rVV10 direct gap: 6.311 eV
mean inverse hole mass: 0.17 per electron mass
mean inverse electron mass: 1.67 per electron mass

Polymorph S3, which is taken as one ordered structure:
volume: 11.00 Å³/atom
r²SCAN+rVV10 gap: 6.171 eV
r²SCAN+rVV10 direct gap: 6.191 eV
mean inverse hole mass: 0.18 per electron mass
mean inverse electron mass: 1.34 per electron mass

Polymorph F2 at 100 K: F2-1 100%. That is 1.0 effective orderings, and the weights are the potential's.
volume: 11.37 Å³/atom
r²SCAN+rVV10 gap: 6.288 eV
r²SCAN+rVV10 direct gap: 6.296 eV
mean inverse hole mass: 0.05 per electron mass
mean inverse electron mass: 1.60 per electron mass

Polymorph F2 at 200 K: F2-1 100%. That is 1.0 effective orderings, and the weights are the potential's.
volume: 11.37 Å³/atom
r²SCAN+rVV10 gap: 6.288 eV
r²SCAN+rVV10 direct gap: 6.296 eV
mean inverse hole mass: 0.05 per electron mass
mean inverse electron mass: 1.60 per electron mass

Polymorph F2 at 300 K: F2-1 100%. That is 1.0 effective orderings, and the weights are the potential's.
volume: 11.37 Å³/atom
r²SCAN+rVV10 gap: 6.288 eV, spread 0.000 (6.288)
r²SCAN+rVV10 direct gap: 6.296 eV, spread 0.000 (6.296)
mean inverse hole mass: 0.05 per electron mass
mean inverse electron mass: 1.60 per electron mass, spread 0.00 (1.60)

Polymorph F2 at 450 K: F2-1 100%. That is 1.0 effective orderings, and DFT moved under 0.05% of the weight.
volume: 11.37 Å³/atom, spread 0.00 (11.37)
r²SCAN+rVV10 gap: 6.288 eV, spread 0.002 (6.288)
r²SCAN+rVV10 direct gap: 6.296 eV, spread 0.001 (6.296)
mean inverse hole mass: 0.05 per electron mass, spread 0.00 (0.05)
mean inverse electron mass: 1.60 per electron mass, spread 0.00 (1.60)

Polymorph F2 at 600 K: F2-1 99%. That is 1.0 effective orderings, and DFT moved 0.4% of the weight.
volume: 11.37 Å³/atom, spread 0.00 (11.37)
r²SCAN+rVV10 gap: 6.287 eV, spread 0.006 (6.287)
r²SCAN+rVV10 direct gap: 6.295 eV, spread 0.005 (6.295)
mean inverse hole mass: 0.05 per electron mass, spread 0.00 (0.05)
mean inverse electron mass: 1.60 per electron mass, spread 0.01 (1.60)

Polymorph F2 at 750 K: F2-1 96%, F2-7 3.8%. That is 1.1 effective orderings, and DFT moved 1.1% of the weight.
volume: 11.37 Å³/atom, spread 0.00 (11.37)
r²SCAN+rVV10 gap: 6.285 eV, spread 0.012 (6.285)
r²SCAN+rVV10 direct gap: 6.294 eV, spread 0.010 (6.293)
mean inverse hole mass: 0.05 per electron mass, spread 0.00 (0.05)
mean inverse electron mass: 1.60 per electron mass, spread 0.01 (1.60)

Polymorph F2 at 900 K: F2-1 90%, F2-7 10%. That is 1.2 effective orderings, and DFT moved 2.2% of the weight.
volume: 11.37 Å³/atom, spread 0.00 (11.37)
r²SCAN+rVV10 gap: 6.282 eV, spread 0.019 (6.280)
r²SCAN+rVV10 direct gap: 6.291 eV, spread 0.015 (6.290)
mean inverse hole mass: 0.05 per electron mass, spread 0.00 (0.05)
mean inverse electron mass: 1.61 per electron mass, spread 0.02 (1.61)

Polymorph F2 at 1050 K: F2-1 81%, F2-7 19%. That is 1.4 effective orderings, and DFT moved 3.2% of the weight.
volume: 11.37 Å³/atom, spread 0.00 (11.37)
r²SCAN+rVV10 gap: 6.276 eV, spread 0.025 (6.274)
r²SCAN+rVV10 direct gap: 6.286 eV, spread 0.020 (6.284)
mean inverse hole mass: 0.05 per electron mass, spread 0.00 (0.05)
mean inverse electron mass: 1.61 per electron mass, spread 0.03 (1.62)

Polymorph F2 at 1200 K: F2-1 70%, F2-7 30%. That is 1.7 effective orderings, and DFT moved 3.7% of the weight.
volume: 11.37 Å³/atom, spread 0.00 (11.37)
r²SCAN+rVV10 gap: 6.269 eV, spread 0.029 (6.266)
r²SCAN+rVV10 direct gap: 6.280 eV, spread 0.024 (6.278)
mean inverse hole mass: 0.05 per electron mass, spread 0.00 (0.05)
mean inverse electron mass: 1.62 per electron mass, spread 0.03 (1.62)

Polymorph F2 at 1500 K: F2-7 53%, F2-1 47%. That is 2.0 effective orderings, and DFT moved 3.4% of the weight.
volume: 11.37 Å³/atom, spread 0.00 (11.37)
r²SCAN+rVV10 gap: 6.255 eV, spread 0.031 (6.253)
r²SCAN+rVV10 direct gap: 6.269 eV, spread 0.026 (6.267)
mean inverse hole mass: 0.06 per electron mass, spread 0.00 (0.06)
mean inverse electron mass: 1.64 per electron mass, spread 0.04 (1.64)

Polymorph F2 at 1800 K: F2-7 70%, F2-1 30%. That is 1.7 effective orderings, and DFT moved 2.3% of the weight.
volume: 11.37 Å³/atom, spread 0.00 (11.37)
r²SCAN+rVV10 gap: 6.244 eV, spread 0.029 (6.242)
r²SCAN+rVV10 direct gap: 6.260 eV, spread 0.024 (6.258)
mean inverse hole mass: 0.06 per electron mass, spread 0.00 (0.06)
mean inverse electron mass: 1.65 per electron mass, spread 0.03 (1.65)

Polymorph S2, from its one ordering with a weight in DFT, S2:
volume: 12.12 Å³/atom
r²SCAN+rVV10 gap: 6.140 eV
r²SCAN+rVV10 direct gap: 6.140 eV
mean inverse hole mass: 0.39 per electron mass
mean inverse electron mass: 1.72 per electron mass

Polymorph S19, which is taken as one ordered structure:
volume: 12.42 Å³/atom
r²SCAN+rVV10 gap: 6.480 eV
r²SCAN+rVV10 direct gap: 6.498 eV
mean inverse hole mass: 0.06 per electron mass
mean inverse electron mass: 1.83 per electron mass

Polymorph S10, which is taken as one ordered structure:
volume: 12.26 Å³/atom
r²SCAN+rVV10 gap: 5.960 eV
r²SCAN+rVV10 direct gap: 5.960 eV
mean inverse hole mass: 0.28 per electron mass
mean inverse electron mass: 1.82 per electron mass

Polymorph F3 at 100 K: F3-1 100%. That is 1.0 effective orderings, and DFT moved 3.4% of the weight.
volume: 11.95 Å³/atom, spread 0.00 (11.96)
r²SCAN+rVV10 gap: 6.109 eV, spread 0.000 (6.099)
r²SCAN+rVV10 direct gap: 6.109 eV, spread 0.000 (6.099)
mean inverse hole mass: 0.41 per electron mass, spread 0.00 (0.40)
mean inverse electron mass: 1.77 per electron mass, spread 0.00 (1.77)

Polymorph F3 at 200 K: F3-1 100%. That is 1.0 effective orderings, and DFT moved 23% of the weight.
volume: 11.95 Å³/atom, spread 0.00 (12.02)
r²SCAN+rVV10 gap: 6.109 eV, spread 0.001 (6.041)
r²SCAN+rVV10 direct gap: 6.109 eV, spread 0.001 (6.041)
mean inverse hole mass: 0.41 per electron mass, spread 0.00 (0.35)
mean inverse electron mass: 1.77 per electron mass, spread 0.00 (1.76)

Polymorph F3 at 300 K: F3-1 100%. That is 1.0 effective orderings, and DFT moved 39% of the weight.
volume: 11.95 Å³/atom, spread 0.01 (12.07)
r²SCAN+rVV10 gap: 6.109 eV, spread 0.007 (5.994)
r²SCAN+rVV10 direct gap: 6.109 eV, spread 0.007 (5.994)
mean inverse hole mass: 0.41 per electron mass, spread 0.01 (0.30)
mean inverse electron mass: 1.77 per electron mass, spread 0.00 (1.75)

Polymorph F3 at 450 K: F3-1 99%, F3-4 1.0%. That is 1.0 effective orderings, and DFT moved 52% of the weight.
volume: 11.96 Å³/atom, spread 0.03 (12.11)
r²SCAN+rVV10 gap: 6.106 eV, spread 0.030 (5.956)
r²SCAN+rVV10 direct gap: 6.106 eV, spread 0.030 (5.956)
mean inverse hole mass: 0.41 per electron mass, spread 0.03 (0.26)
mean inverse electron mass: 1.77 per electron mass, spread 0.01 (1.75)

Polymorph F3 at 600 K: F3-1 95%, F3-4 4.2%. That is 1.1 effective orderings, and DFT moved 58% of the weight.
volume: 11.97 Å³/atom, spread 0.06 (12.14)
r²SCAN+rVV10 gap: 6.095 eV, spread 0.061 (5.936)
r²SCAN+rVV10 direct gap: 6.096 eV, spread 0.061 (5.936)
mean inverse hole mass: 0.40 per electron mass, spread 0.06 (0.24)
mean inverse electron mass: 1.77 per electron mass, spread 0.01 (1.74)

Polymorph F3 at 750 K: F3-1 87%, F3-4 9.3%, F3-38 2.0%, F3-11 1.4%. That is 1.3 effective orderings, and DFT moved 57% of the weight.
volume: 11.99 Å³/atom, spread 0.10 (12.17)
r²SCAN+rVV10 gap: 6.073 eV, spread 0.095 (5.924)
r²SCAN+rVV10 direct gap: 6.074 eV, spread 0.095 (5.925)
mean inverse hole mass: 0.38 per electron mass, spread 0.09 (0.23)
mean inverse electron mass: 1.77 per electron mass, spread 0.02 (1.73)

Polymorph F3 at 900 K: F3-1 75%, F3-4 14%, F3-38 7.5%, F3-11 3.5%. That is 1.7 effective orderings, and DFT moved 52% of the weight.
volume: 12.02 Å³/atom, spread 0.13 (12.19)
r²SCAN+rVV10 gap: 6.038 eV, spread 0.124 (5.915)
r²SCAN+rVV10 direct gap: 6.038 eV, spread 0.124 (5.916)
mean inverse hole mass: 0.36 per electron mass, spread 0.11 (0.22)
mean inverse electron mass: 1.76 per electron mass, spread 0.03 (1.73)

Polymorph F3 at 1050 K: F3-1 59%, F3-38 18%, F3-4 17%, F3-11 6.2%. That is 2.4 effective orderings, and DFT moved 45% of the weight.
volume: 12.06 Å³/atom, spread 0.14 (12.20)
r²SCAN+rVV10 gap: 5.993 eV, spread 0.142 (5.906)
r²SCAN+rVV10 direct gap: 5.994 eV, spread 0.141 (5.906)
mean inverse hole mass: 0.35 per electron mass, spread 0.12 (0.23)
mean inverse electron mass: 1.75 per electron mass, spread 0.03 (1.72)

Polymorph F3 at 1200 K: F3-1 43%, F3-38 32%, F3-4 17%, F3-11 8.3%. That is 3.1 effective orderings, and DFT moved 38% of the weight.
volume: 12.09 Å³/atom, spread 0.14 (12.21)
r²SCAN+rVV10 gap: 5.947 eV, spread 0.145 (5.894)
r²SCAN+rVV10 direct gap: 5.947 eV, spread 0.145 (5.895)
mean inverse hole mass: 0.35 per electron mass, spread 0.12 (0.24)
mean inverse electron mass: 1.73 per electron mass, spread 0.04 (1.72)

Polymorph F3 at 1500 K: F3-38 58%, F3-1 20%, F3-4 13%, F3-11 9.1%. That is 2.5 effective orderings, and DFT moved 26% of the weight.
volume: 12.12 Å³/atom, spread 0.12 (12.19)
r²SCAN+rVV10 gap: 5.877 eV, spread 0.123 (5.868)
r²SCAN+rVV10 direct gap: 5.878 eV, spread 0.123 (5.869)
mean inverse hole mass: 0.36 per electron mass, spread 0.11 (0.29)
mean inverse electron mass: 1.72 per electron mass, spread 0.03 (1.71)

Polymorph F3 at 1800 K: F3-38 75%, F3-1 9.4%, F3-4 8.0%, F3-11 7.6%. That is 1.7 effective orderings, and DFT moved 17% of the weight.
volume: 12.13 Å³/atom, spread 0.10 (12.17)
r²SCAN+rVV10 gap: 5.841 eV, spread 0.094 (5.845)
r²SCAN+rVV10 direct gap: 5.842 eV, spread 0.094 (5.847)
mean inverse hole mass: 0.38 per electron mass, spread 0.10 (0.33)
mean inverse electron mass: 1.71 per electron mass, spread 0.02 (1.71)

Polymorph S20, which is taken as one ordered structure:
volume: 12.26 Å³/atom
r²SCAN+rVV10 gap: 5.881 eV
r²SCAN+rVV10 direct gap: 5.881 eV
mean inverse hole mass: 0.15 per electron mass
mean inverse electron mass: 1.81 per electron mass

Polymorph S26, which is taken as one ordered structure:
volume: 12.94 Å³/atom
r²SCAN+rVV10 gap: 6.228 eV
r²SCAN+rVV10 direct gap: 6.228 eV
mean inverse hole mass: 0.07 per electron mass
mean inverse electron mass: 1.83 per electron mass

Polymorph S48, which is taken as one ordered structure:
volume: 12.73 Å³/atom
r²SCAN+rVV10 gap: 5.844 eV
r²SCAN+rVV10 direct gap: 5.865 eV
mean inverse hole mass: 0.04 per electron mass
mean inverse electron mass: 1.83 per electron mass

Polymorph S265, which is taken as one ordered structure:
volume: 12.32 Å³/atom
r²SCAN+rVV10 gap: 6.211 eV
r²SCAN+rVV10 direct gap: 6.284 eV
mean inverse hole mass: 0.09 per electron mass
mean inverse electron mass: 1.93 per electron mass

Polymorph S80, which is taken as one ordered structure:
volume: 12.56 Å³/atom
r²SCAN+rVV10 gap: 5.813 eV
r²SCAN+rVV10 direct gap: 5.854 eV
mean inverse hole mass: 0.08 per electron mass
mean inverse electron mass: 1.75 per electron mass

The average r²SCAN+rVV10 gap of polymorph F2 at 900 K, as each ordering's share times its value:
F2-1: 0.9004 × 6.288 = 5.6614
F2-7: 0.0996 × 6.225 = 0.6201
The sum is 6.2816 over shares of 1.0000, which gives 6.281 eV.

The average r²SCAN+rVV10 gap of polymorph F3 at 300 K, as each ordering's share times its value:
F3-1: 0.9994 × 6.109 = 6.1054
F3-4: 0.0006 × 5.816 = 0.0035
The sum is 6.1089 over shares of 1.0000, which gives 6.109 eV.

The average r²SCAN+rVV10 gap of polymorph F3 at 900 K, as each ordering's share times its value:
F3-1: 0.7468 × 6.109 = 4.5623
F3-4: 0.1430 × 5.816 = 0.8316
F3-38: 0.0747 × 5.800 = 0.4335
F3-11: 0.0354 × 5.947 = 0.2107
The sum is 6.0382 over shares of 1.0000, which gives 6.038 eV.

The mean density of states of polymorph S2 at 300 K, per eV and atom, every 0.2 eV from -8 eV, with each ordering's valence top or Fermi level at 0:
0.00 0.00 0.00 0.00 0.00 0.00 0.00 0.02 0.22 0.38 0.28 0.23 0.20 0.39 0.66 0.83 0.80 0.80 0.89 0.89 0.95 1.01 0.97 0.96 1.03 1.07 1.05 1.09 1.00 0.87 0.73 0.61 0.40 0.46 0.50 0.50 0.28 0.36 0.45 0.28 0.06 0.00 0.00 0.00 0.00 0.00 0.00 0.00 0.00 0.00 0.00 0.00 0.00 0.00 0.00 0.00 0.00 0.00 0.00 0.00 0.00 0.00 0.00 0.00 0.00 0.00 0.00 0.00 0.00 0.00 0.00 0.01 0.02 0.04 0.05 0.04 0.23 0.44 0.50 0.50 0.57 0.43 0.37 0.37 0.26 0.37 0.42 0.39 0.39 0.41 0.33 0.27 0.38 0.31 0.37 0.33 0.26 0.29 0.27 0.26 0.29 0.37 0.33 0.27 0.29

The mean density of states of polymorph S2 at 900 K, per eV and atom, every 0.2 eV from -8 eV, with each ordering's valence top or Fermi level at 0:
0.00 0.00 0.00 0.00 0.00 0.00 0.00 0.02 0.22 0.38 0.28 0.23 0.20 0.39 0.66 0.83 0.80 0.80 0.89 0.89 0.95 1.01 0.97 0.96 1.03 1.07 1.05 1.09 1.00 0.87 0.73 0.61 0.40 0.46 0.50 0.50 0.28 0.36 0.45 0.28 0.06 0.00 0.00 0.00 0.00 0.00 0.00 0.00 0.00 0.00 0.00 0.00 0.00 0.00 0.00 0.00 0.00 0.00 0.00 0.00 0.00 0.00 0.00 0.00 0.00 0.00 0.00 0.00 0.00 0.00 0.00 0.01 0.02 0.04 0.05 0.04 0.23 0.44 0.50 0.50 0.57 0.43 0.37 0.37 0.26 0.37 0.42 0.39 0.39 0.41 0.33 0.27 0.38 0.31 0.37 0.33 0.26 0.29 0.27 0.26 0.29 0.37 0.33 0.27 0.29

The mean density of states of polymorph F2 at 300 K, per eV and atom, every 0.2 eV from -8 eV, with each ordering's valence top or Fermi level at 0:
0.00 0.00 0.00 0.00 0.01 0.24 0.17 0.20 0.32 0.27 0.07 0.46 0.72 0.65 0.73 0.81 0.78 0.72 0.78 0.78 0.93 1.02 1.02 0.93 0.87 0.97 1.21 1.06 0.73 0.73 0.37 0.57 0.34 0.58 0.12 0.17 0.36 0.36 0.39 0.48 0.31 0.02 0.00 0.00 0.00 0.00 0.00 0.00 0.00 0.00 0.00 0.00 0.00 0.00 0.00 0.00 0.00 0.00 0.00 0.00 0.00 0.00 0.00 0.00 0.00 0.00 0.00 0.00 0.00 0.00 0.00 0.01 0.01 0.14 0.25 0.06 0.05 0.10 0.32 0.75 0.77 0.69 0.46 0.50 0.46 0.41 0.33 0.27 0.29 0.41 0.42 0.31 0.24 0.21 0.23 0.23 0.26 0.26 0.21 0.25 0.28 0.23 0.24 0.30 0.30 0.27 0.24 0.29 0.24

The mean density of states of polymorph F2 at 900 K, per eV and atom, every 0.2 eV from -8 eV, with each ordering's valence top or Fermi level at 0:
0.00 0.00 0.00 0.00 0.01 0.23 0.17 0.22 0.32 0.27 0.08 0.45 0.71 0.65 0.73 0.80 0.77 0.72 0.78 0.79 0.93 1.01 1.01 0.93 0.87 0.98 1.19 1.06 0.75 0.74 0.39 0.55 0.34 0.57 0.13 0.18 0.36 0.36 0.39 0.47 0.31 0.02 0.00 0.00 0.00 0.00 0.00 0.00 0.00 0.00 0.00 0.00 0.00 0.00 0.00 0.00 0.00 0.00 0.00 0.00 0.00 0.00 0.00 0.00 0.00 0.00 0.00 0.00 0.00 0.00 0.00 0.01 0.01 0.14 0.24 0.06 0.05 0.11 0.34 0.73 0.76 0.68 0.47 0.50 0.47 0.41 0.33 0.28 0.30 0.41 0.41 0.31 0.25 0.22 0.23 0.24 0.26 0.26 0.21 0.24 0.28 0.23 0.25 0.30 0.30 0.26 0.24

The mean density of states of polymorph F3 at 300 K, per eV and atom, every 0.2 eV from -8 eV, with each ordering's valence top or Fermi level at 0:
0.00 0.00 0.00 0.00 0.01 0.15 0.16 0.09 0.08 0.24 0.32 0.29 0.41 0.54 0.74 0.83 0.81 0.87 0.89 0.87 0.88 0.99 1.03 0.92 1.00 1.05 1.00 1.14 0.92 0.72 0.56 0.40 0.43 0.65 0.46 0.35 0.42 0.51 0.31 0.13 0.05 0.00 0.00 0.00 0.00 0.00 0.00 0.00 0.00 0.00 0.00 0.00 0.00 0.00 0.00 0.00 0.00 0.00 0.00 0.00 0.00 0.00 0.00 0.00 0.00 0.00 0.00 0.00 0.00 0.00 0.00 0.01 0.02 0.04 0.07 0.14 0.30 0.39 0.43 0.45 0.54 0.45 0.36 0.34 0.33 0.33 0.37 0.37 0.42 0.42 0.38 0.38 0.42 0.35 0.31 0.28 0.24 0.25 0.25 0.27 0.30 0.26 0.33 0.31

The mean density of states of polymorph F3 at 900 K, per eV and atom, every 0.2 eV from -8 eV, with each ordering's valence top or Fermi level at 0:
0.00 0.00 0.00 0.01 0.06 0.12 0.14 0.09 0.12 0.25 0.30 0.30 0.44 0.59 0.74 0.82 0.80 0.86 0.87 0.87 0.91 0.98 1.00 0.94 1.01 1.05 1.02 1.07 0.88 0.74 0.61 0.42 0.45 0.61 0.44 0.33 0.40 0.45 0.31 0.16 0.07 0.00 0.00 0.00 0.00 0.00 0.00 0.00 0.00 0.00 0.00 0.00 0.00 0.00 0.00 0.00 0.00 0.00 0.00 0.00 0.00 0.00 0.00 0.00 0.00 0.00 0.00 0.00 0.00 0.00 0.01 0.01 0.03 0.04 0.07 0.16 0.35 0.41 0.44 0.46 0.52 0.44 0.36 0.35 0.32 0.35 0.37 0.38 0.40 0.41 0.37 0.37 0.40 0.36 0.32 0.29 0.26 0.27 0.26 0.27 0.29 0.26 0.32 0.30

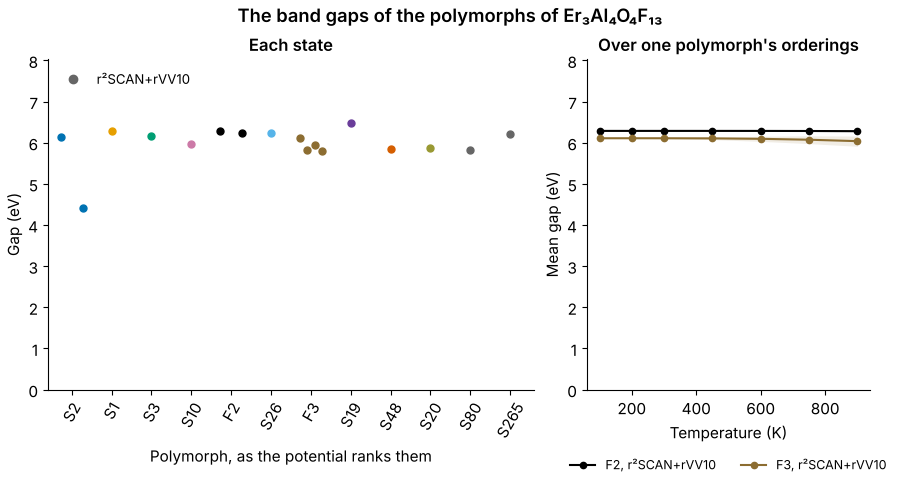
Left, the gaps of each polymorph's states that have DFT; in r²SCAN+rVV10 S2 has 4.42 to 6.14 eV, counting the cell that began quasirandom. Right, each polymorph with shared sites averaged over its own static orderings alone, with their spread shaded. In r²SCAN+rVV10 F2 has 6.29 eV at 300 K and 6.28 at 900 K; F3 has 6.11 eV at 300 K and 6.04 at 900 K.

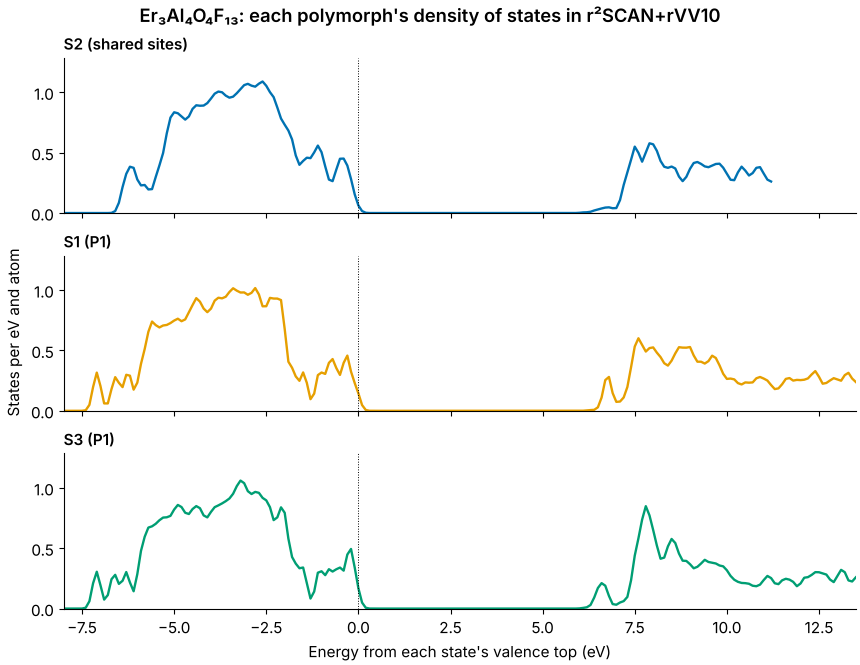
The density of states of S2, S1 and S3, the lowest 3 polymorphs in the potential at 300 K that have DFT. Each state's valence top is put at 0, and each is smeared by 0.1 eV.
